# The search for the structures of Mn3VSb3O13

The nominal charges in Mn3VSb3O13 are Mn +2, V +5, Sb +5 and O -2. A search relaxed 33756 starts, in cells of up to 60 atoms, and found 3563 distinct states, numbered from the lowest. These energies come from a learned interatomic potential, not from DFT, and are for static structures at zero pressure. They are in meV per atom above the lowest state. A structure is given by its space group, its conventional cell in Å and degrees, and one atom of each site, with its Wyckoff position and fractional coordinates. Wave vectors and meshes refer to the primitive cell that was calculated, which isn't always the one printed. An atom's neighbours are those within 1.2 times the distance of its nearest, with each distance scaled by the two atoms' covalent radii, and any within the sum of those radii.

## The course of the search

Of the states, 2 lie within 5 meV/atom of the lowest, 22 within 10, 509 within 25, 1632 within 50 and 2095 within 100. After the first search, 3 more lineages each began from starts of their own, and then all were merged. Before the merger the first search ended at +8.3 meV/atom, and the others at 0.0, +8.3 and 0.0. No start reached the lowest state directly: it came from changing or reordering another. Within 50 meV/atom of it, starts reached 1627 states, 1085 of them only once and 203 twice. By the Chao1 estimate about 2883 more in that range were missed.

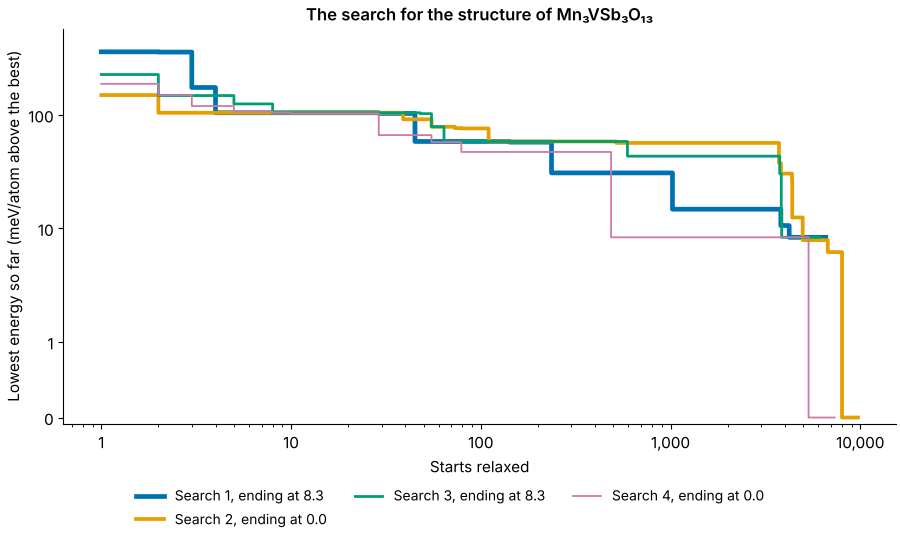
The lowest energy against the number of starts in 4 independent searches, which ended at 8.3, 0.0, 8.3 and 0.0 meV/atom above the lowest state. They were then merged, and 3,960 more starts, not shown, found nothing lower. The energy axis is linear up to 1 meV/atom and logarithmic above.

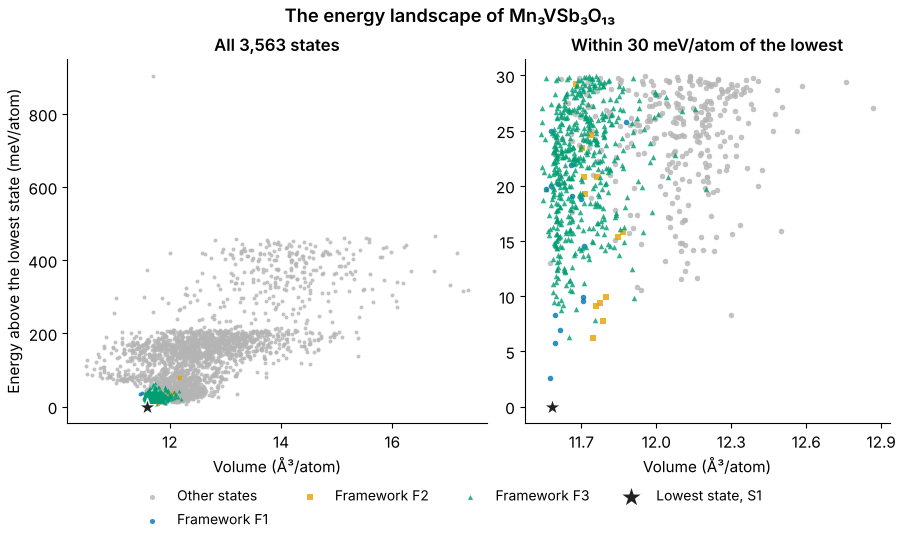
The energy and volume of the 3,563 states that the search relaxed fully, of which 827 lie within 30 meV/atom of the lowest. The lowest, S1, has space group P1 and 11.58 Å³/atom. Only the lower starts were followed to the end, so high states are under-counted. A framework's colour marks any state that loosely matches its geometry, in a cell of any size.

## The low-lying structures

S1, with 20 atoms in the cell that was calculated:
P1; a 4.915, b 5.210, c 9.389, α 79.8, β 78.2, γ 87.0
Mn 0.000 0.038 0.458
Mn 0.108 0.607 0.260
Mn 0.886 0.401 0.822
V 0.637 0.297 0.200
Sb 0.783 0.867 0.034
Sb 0.469 0.499 0.544
Sb 0.416 0.938 0.739
O 0.620 0.212 0.010
O 0.467 0.661 0.150
O 0.672 0.764 0.860
O 0.655 0.255 0.688
O 0.317 0.219 0.293
O 0.763 0.402 0.381
O 0.234 0.180 0.593
O 0.227 0.624 0.722
O 0.866 0.978 0.215
O 0.121 0.034 0.894
O 0.972 0.536 0.091
O 0.666 0.806 0.566
O 0.215 0.682 0.429
Mn has 5 O at 1.86–2.26 Å (uncounted ones from 2.24); V has 6 O at 1.67–2.10 Å; Sb has 6 O at 1.92–2.03 Å.
Volume 11.58 Å³/atom. Energy 0.0 meV/atom.
By those neighbours, the Mn polyhedra share corners and edges with one another and form isolated groups and chains; no two V share an anion; the Sb polyhedra share corners and edges with one another and form sheets. All the bonds between cations and anions together form a three-dimensional network.

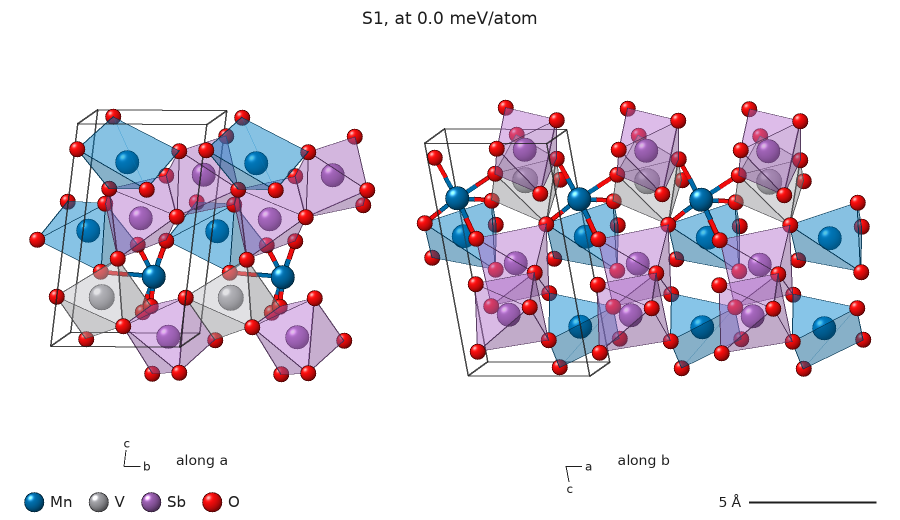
S1, at 0.0 meV/atom, seen along a (left) and along b (right), with its conventional cell outlined. Polyhedra are drawn round Mn, V and Sb where four to nine neighbours enclose it.

S2, with 40 atoms in the cell that was calculated:
P-1; a 5.204, b 9.600, c 9.949, α 109.7, β 94.1, γ 95.6
Mn 2i 0.625 0.612 0.635
Mn 2i 0.821 0.178 0.316
Mn 2i 0.810 0.185 0.821
V 2i 0.917 0.538 0.362
Sb 2i 0.271 0.097 0.538
Sb 2i 0.723 0.901 0.961
Sb 2i 0.662 0.612 0.127
O 2i 0.973 0.631 0.725
O 2i 0.589 0.511 0.267
O 2i 0.539 0.782 0.775
O 2i 0.038 0.949 0.872
O 2i 0.152 0.263 0.487
O 2i 0.965 0.040 0.632
O 2i 0.414 0.916 0.563
O 2i 0.730 0.443 0.492
O 2i 0.582 0.077 0.930
O 2i 0.999 0.645 0.239
O 2i 0.550 0.788 0.273
O 2i 0.168 0.255 0.969
O 2i 0.683 0.417 0.975
Mn has 5 or 6 O at 1.87–2.42 Å (uncounted ones from 2.28); V has 5 O at 1.74–2.08 Å, not counting any longer bonds; Sb has 6 O at 1.94–2.04 Å.
Volume 11.57 Å³/atom. Energy +2.6 meV/atom.
By those neighbours, the Mn polyhedra share corners and edges with one another and form isolated groups and chains; no two V share an anion; the Sb polyhedra share corners and edges with one another and form a three-dimensional network. All the bonds between cations and anions together form a three-dimensional network.

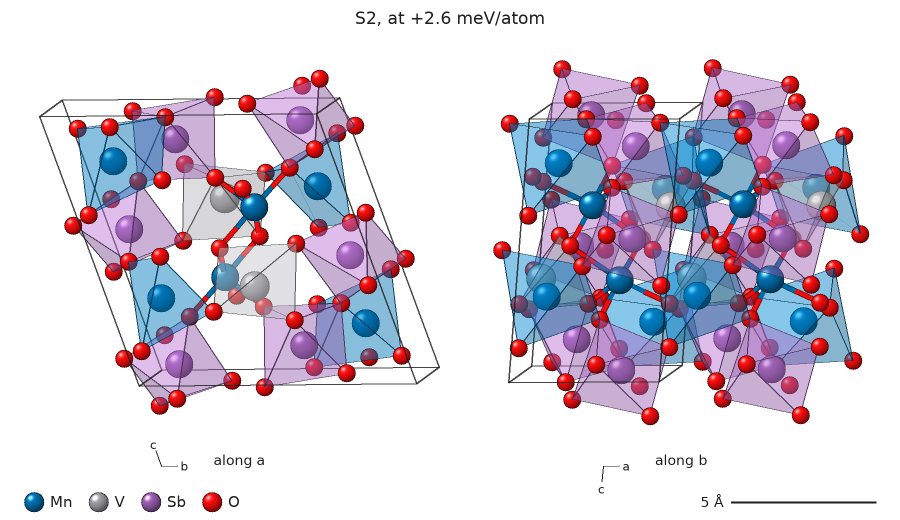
S2, at +2.6 meV/atom, seen along a (left) and along b (right), with its conventional cell outlined. Polyhedra are drawn round Mn, V and Sb where four to nine neighbours enclose it.

S3, with 40 atoms in the cell that was calculated:
P1; a 5.210, b 9.608, c 9.947, α 109.7, β 93.3, γ 96.2
Mn 0.857 0.961 0.095
Mn 0.052 0.541 0.775
Mn 0.160 0.907 0.838
Mn 0.414 0.173 0.143
Mn 0.035 0.534 0.277
Mn 0.416 0.162 0.636
V 0.606 0.752 0.807
V 0.320 0.814 0.099
Sb 0.505 0.452 0.995
Sb 0.947 0.252 0.419
Sb 0.886 0.964 0.584
Sb 0.500 0.447 0.496
Sb 0.960 0.259 0.919
Sb 0.563 0.737 0.333
O 0.201 0.981 0.183
O 0.762 0.857 0.721
O 0.769 0.133 0.234
O 0.264 0.299 0.330
O 0.270 0.725 0.736
O 0.399 0.620 0.944
O 0.194 0.396 0.088
O 0.644 0.271 0.021
O 0.965 0.794 0.947
O 0.074 0.094 0.971
O 0.517 0.913 0.976
O 0.807 0.427 0.387
O 0.681 0.567 0.682
O 0.213 0.991 0.693
O 0.642 0.841 0.197
O 0.775 0.137 0.733
O 0.270 0.312 0.825
O 0.229 0.705 0.220
O 0.391 0.603 0.426
O 0.182 0.403 0.585
O 0.639 0.272 0.527
O 0.904 0.767 0.438
O 0.057 0.097 0.489
O 0.543 0.934 0.483
O 0.821 0.438 0.893
O 0.678 0.564 0.185
Mn has 5 or 6 O at 1.87–2.47 Å (uncounted ones from 2.31); V has 5 O at 1.71–2.18 Å (uncounted ones from 2.27); Sb has 6 O at 1.91–2.05 Å.
Volume 11.60 Å³/atom. Energy +5.7 meV/atom.
By those neighbours, the Mn polyhedra share corners with one another and form isolated groups and chains; the V polyhedra share corners with one another and form isolated groups; the Sb polyhedra share corners and edges with one another and form a three-dimensional network. All the bonds between cations and anions together form a three-dimensional network.

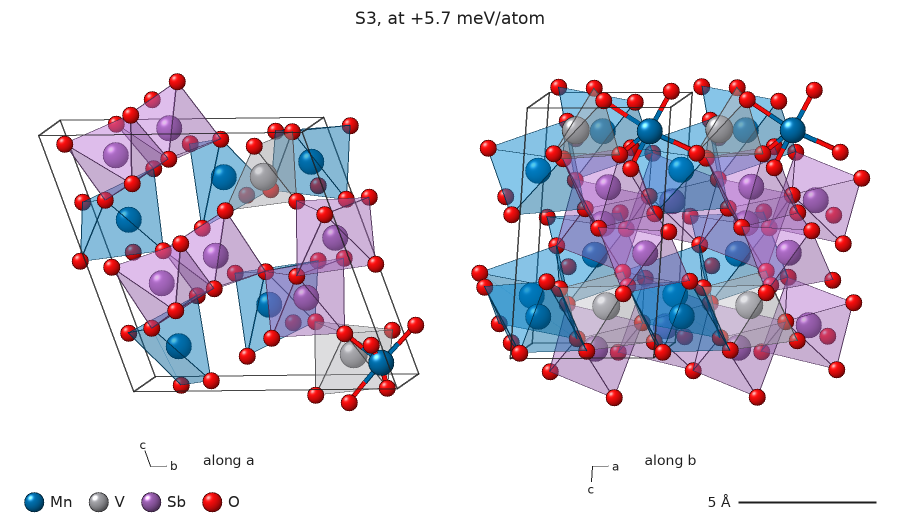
S3, at +5.7 meV/atom, seen along a (left) and along b (right), with its conventional cell outlined. Polyhedra are drawn round Mn, V and Sb where four to nine neighbours enclose it.

S4, with 40 atoms in the cell that was calculated:
P1; a 5.235, b 9.730, c 9.913, α 108.7, β 94.2, γ 98.0
Mn 0.041 0.529 0.263
Mn 0.146 0.917 0.854
Mn 0.420 0.164 0.143
Mn 0.051 0.534 0.773
Mn 0.274 0.784 0.549
Mn 0.409 0.169 0.640
V 0.869 0.959 0.128
V 0.573 0.736 0.308
Sb 0.519 0.449 0.993
Sb 0.953 0.259 0.426
Sb 0.856 0.966 0.589
Sb 0.513 0.450 0.495
Sb 0.959 0.258 0.921
Sb 0.592 0.749 0.836
O 0.176 0.998 0.194
O 0.737 0.852 0.211
O 0.767 0.136 0.241
O 0.270 0.298 0.332
O 0.274 0.710 0.235
O 0.406 0.600 0.427
O 0.204 0.400 0.086
O 0.654 0.274 0.028
O 0.914 0.782 0.450
O 0.068 0.097 0.979
O 0.524 0.926 0.477
O 0.822 0.432 0.390
O 0.699 0.570 0.176
O 0.202 0.993 0.698
O 0.745 0.860 0.720
O 0.765 0.139 0.735
O 0.272 0.305 0.827
O 0.241 0.731 0.739
O 0.420 0.604 0.922
O 0.198 0.408 0.589
O 0.651 0.284 0.537
O 0.934 0.801 0.950
O 0.044 0.106 0.500
O 0.525 0.930 0.978
O 0.827 0.430 0.887
O 0.690 0.577 0.686
Mn has 5 or 6 O at 1.91–2.50 Å (uncounted ones from 2.29); V has 5 or 6 O at 1.63–2.18 Å, not counting any longer bonds; Sb has 6 O at 1.91–2.04 Å.
Volume 11.74 Å³/atom. Energy +6.2 meV/atom.
By those neighbours, the Mn polyhedra share corners and edges with one another and form isolated groups; the V polyhedra share corners with one another and form isolated groups; the Sb polyhedra share corners and edges with one another and form sheets. All the bonds between cations and anions together form a three-dimensional network.

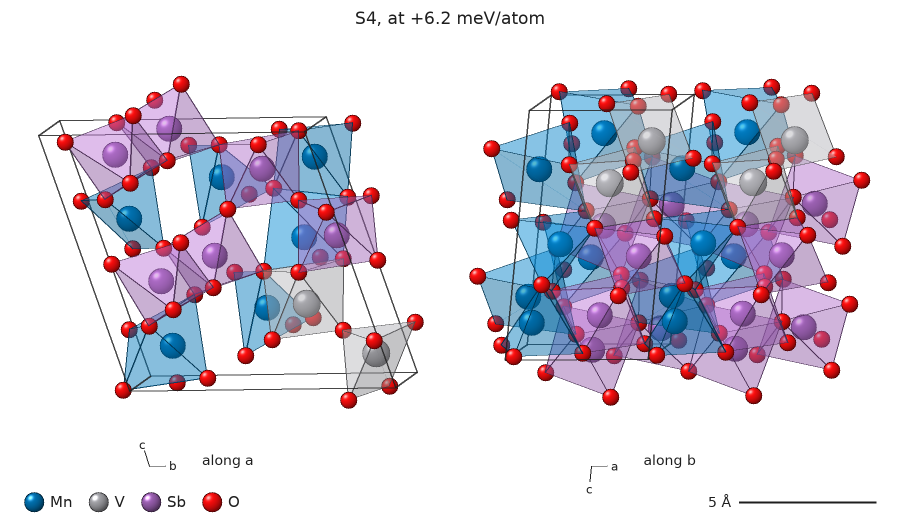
S4, at +6.2 meV/atom, seen along a (left) and along b (right), with its conventional cell outlined. Polyhedra are drawn round Mn, V and Sb.

S5, with 60 atoms in the cell that was calculated:
P1; a 7.372, b 9.668, c 10.939, α 69.8, β 72.9, γ 83.6
Mn 0.815 0.465 0.859
Mn 0.474 0.262 0.079
Mn 0.159 0.818 0.567
Mn 0.484 0.457 0.532
Mn 0.126 0.259 0.764
Mn 0.829 0.818 0.235
Mn 0.152 0.457 0.195
Mn 0.802 0.257 0.414
Mn 0.490 0.827 0.900
V 0.524 0.198 0.824
V 0.180 0.197 0.497
V 0.853 0.197 0.157
Sb 0.152 0.029 0.023
Sb 0.329 0.545 0.831
Sb 0.985 0.739 0.930
Sb 0.809 0.029 0.680
Sb 0.990 0.545 0.498
Sb 0.650 0.741 0.594
Sb 0.475 0.035 0.351
Sb 0.661 0.542 0.165
Sb 0.321 0.735 0.267
O 0.658 0.009 0.860
O 0.352 0.151 0.020
O 0.976 0.858 0.745
O 0.377 0.690 0.640
O 0.653 0.289 0.874
O 0.364 0.384 0.754
O 0.602 0.598 0.783
O 0.263 0.722 0.894
O 0.987 0.208 0.974
O 0.627 0.895 0.674
O 0.301 0.075 0.836
O 0.050 0.565 0.860
O 0.332 0.431 0.014
O 0.306 0.012 0.530
O 0.024 0.146 0.668
O 0.638 0.862 0.412
O 0.048 0.682 0.306
O 0.316 0.291 0.533
O 0.019 0.375 0.424
O 0.266 0.593 0.456
O 0.927 0.729 0.553
O 0.654 0.214 0.635
O 0.300 0.893 0.344
O 0.947 0.086 0.488
O 0.714 0.571 0.521
O 0.979 0.434 0.679
O 0.979 0.006 0.199
O 0.675 0.152 0.350
O 0.315 0.856 0.085
O 0.711 0.687 0.974
O 0.979 0.292 0.206
O 0.682 0.379 0.088
O 0.935 0.592 0.119
O 0.599 0.719 0.229
O 0.307 0.213 0.309
O 0.971 0.891 0.012
O 0.617 0.091 0.160
O 0.384 0.561 0.198
O 0.662 0.428 0.349
Mn has 5 O at 1.85–2.29 Å (uncounted ones from 2.25); V has 6 O at 1.64–2.17 Å; Sb has 6 O at 1.88–2.05 Å.
Volume 11.65 Å³/atom. Energy +6.3 meV/atom.
By those neighbours, the Mn polyhedra share corners and edges with one another and form isolated groups and chains; no two V share an anion; the Sb polyhedra share corners and edges with one another and form sheets. All the bonds between cations and anions together form a three-dimensional network.

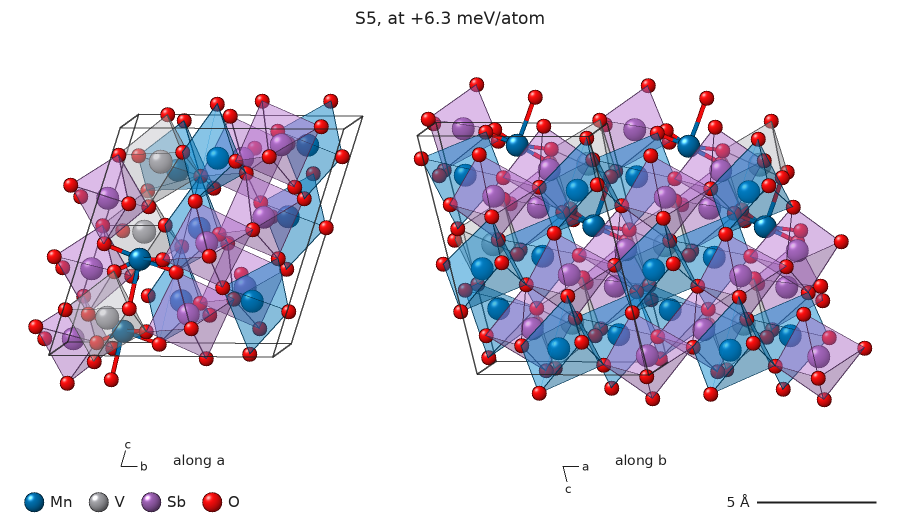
S5, at +6.3 meV/atom, seen along a (left) and along b (right), with its conventional cell outlined. Polyhedra are drawn round Mn, V and Sb where four to nine neighbours enclose it.

S6, with 40 atoms in the cell that was calculated:
P-1; a 5.228, b 9.606, c 9.927, α 109.6, β 92.5, γ 96.9
Mn 2i 0.815 0.190 0.315
Mn 2i 0.921 0.553 0.379
Mn 2i 0.809 0.189 0.820
V 2i 0.625 0.598 0.652
Sb 2i 0.274 0.096 0.537
Sb 2i 0.724 0.904 0.962
Sb 2i 0.660 0.614 0.125
O 2i 0.962 0.627 0.720
O 2i 0.527 0.506 0.258
O 2i 0.549 0.784 0.777
O 2i 0.044 0.947 0.872
O 2i 0.176 0.264 0.485
O 2i 0.959 0.044 0.631
O 2i 0.408 0.917 0.565
O 2i 0.717 0.439 0.481
O 2i 0.586 0.078 0.930
O 2i 0.983 0.639 0.234
O 2i 0.547 0.786 0.275
O 2i 0.166 0.252 0.969
O 2i 0.677 0.416 0.980
Mn has 4 to 6 O at 1.87–2.43 Å (uncounted ones from 2.26); V has 5 O at 1.70–2.10 Å, not counting any longer bonds; Sb has 6 O at 1.91–2.04 Å.
Volume 11.61 Å³/atom. Energy +6.9 meV/atom.
By those neighbours, the Mn polyhedra share corners with one another and form isolated groups; the V polyhedra share edges with one another and form isolated groups; the Sb polyhedra share corners and edges with one another and form a three-dimensional network. All the bonds between cations and anions together form a three-dimensional network.

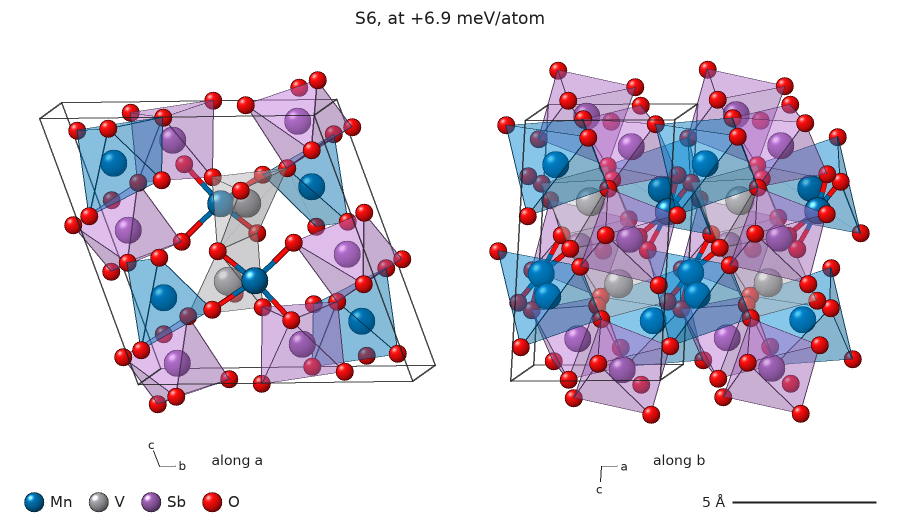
S6, at +6.9 meV/atom, seen along a (left) and along b (right), with its conventional cell outlined. Polyhedra are drawn round Mn, V and Sb where four to nine neighbours enclose it.

S7, with 40 atoms in the cell that was calculated:
P1; a 5.215, b 9.829, c 9.870, α 108.1, β 94.8, γ 98.2
Mn 0.040 0.537 0.270
Mn 0.194 0.934 0.883
Mn 0.412 0.180 0.154
Mn 0.049 0.533 0.773
Mn 0.326 0.805 0.577
Mn 0.410 0.183 0.653
V 0.865 0.954 0.128
V 0.557 0.731 0.302
Sb 0.509 0.450 0.994
Sb 0.941 0.259 0.424
Sb 0.876 0.967 0.590
Sb 0.505 0.452 0.493
Sb 0.947 0.260 0.924
Sb 0.596 0.741 0.833
O 0.180 0.999 0.184
O 0.763 0.851 0.222
O 0.754 0.129 0.242
O 0.255 0.304 0.331
O 0.271 0.712 0.218
O 0.406 0.606 0.426
O 0.191 0.412 0.087
O 0.636 0.277 0.028
O 0.983 0.788 0.471
O 0.057 0.115 0.995
O 0.534 0.909 0.470
O 0.806 0.427 0.382
O 0.697 0.572 0.177
O 0.211 0.003 0.705
O 0.669 0.850 0.693
O 0.763 0.134 0.734
O 0.256 0.312 0.829
O 0.246 0.720 0.728
O 0.415 0.603 0.920
O 0.192 0.407 0.587
O 0.641 0.284 0.535
O 0.932 0.792 0.948
O 0.044 0.108 0.500
O 0.548 0.922 0.979
O 0.806 0.425 0.880
O 0.695 0.576 0.681
Mn has 5 or 6 O at 1.95–2.25 Å; V has 5 O at 1.60–2.11 Å, not counting any longer bonds; Sb has 6 O at 1.91–2.03 Å.
Volume 11.79 Å³/atom. Energy +7.8 meV/atom.
By those neighbours, the Mn polyhedra share corners and edges with one another and form isolated groups; the V polyhedra share corners with one another and form isolated groups; the Sb polyhedra share corners and edges with one another and form sheets. All the bonds between cations and anions together form a three-dimensional network.

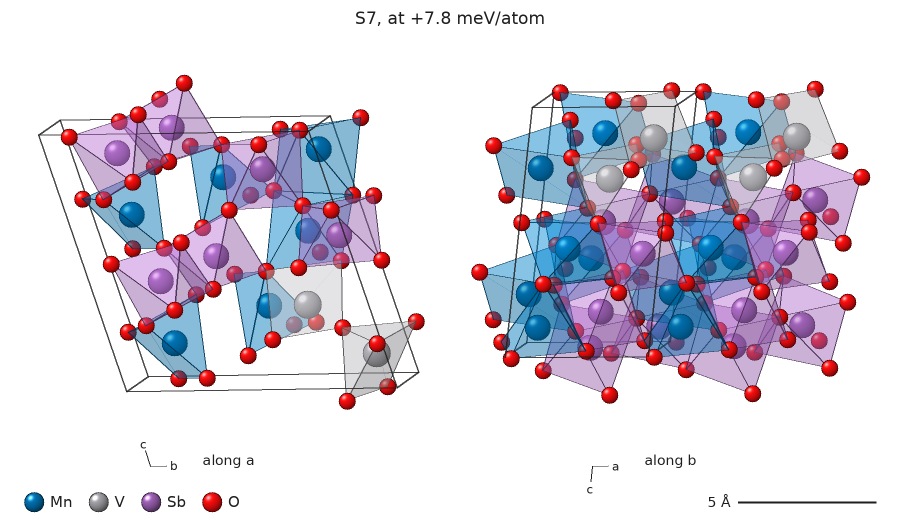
S7, at +7.8 meV/atom, seen along a (left) and along b (right), with its conventional cell outlined. Polyhedra are drawn round Mn, V and Sb.

S8, with 40 atoms in the cell that was calculated:
P1; a 5.232, b 9.765, c 9.914, α 109.0, β 93.6, γ 98.5
Mn 0.041 0.538 0.278
Mn 0.250 0.791 0.070
Mn 0.392 0.172 0.138
Mn 0.038 0.532 0.765
Mn 0.310 0.793 0.574
Mn 0.399 0.169 0.642
V 0.869 0.985 0.097
V 0.610 0.752 0.298
Sb 0.506 0.449 0.993
Sb 0.927 0.255 0.420
Sb 0.865 0.962 0.588
Sb 0.489 0.448 0.494
Sb 0.943 0.258 0.922
Sb 0.598 0.744 0.823
O 0.164 0.993 0.182
O 0.718 0.861 0.212
O 0.739 0.139 0.236
O 0.244 0.304 0.326
O 0.286 0.708 0.232
O 0.384 0.609 0.441
O 0.188 0.411 0.087
O 0.633 0.279 0.029
O 0.911 0.775 0.436
O 0.033 0.108 0.991
O 0.522 0.907 0.471
O 0.800 0.433 0.390
O 0.701 0.576 0.176
O 0.209 0.977 0.674
O 0.690 0.852 0.697
O 0.765 0.136 0.731
O 0.260 0.303 0.828
O 0.252 0.706 0.718
O 0.402 0.608 0.927
O 0.176 0.396 0.586
O 0.620 0.275 0.528
O 0.917 0.777 0.944
O 0.024 0.100 0.489
O 0.529 0.912 0.983
O 0.811 0.429 0.884
O 0.682 0.566 0.681
Mn has 5 O at 1.91–2.27 Å (uncounted ones from 2.37); V has 5 or 6 O at 1.63–2.16 Å, not counting any longer bonds; Sb has 6 O at 1.91–2.12 Å.
Volume 11.76 Å³/atom. Energy +7.9 meV/atom.
By those neighbours, the Mn polyhedra share corners with one another and form chains; the V polyhedra share corners with one another and form isolated groups; the Sb polyhedra share corners and edges with one another and form sheets. All the bonds between cations and anions together form a three-dimensional network.

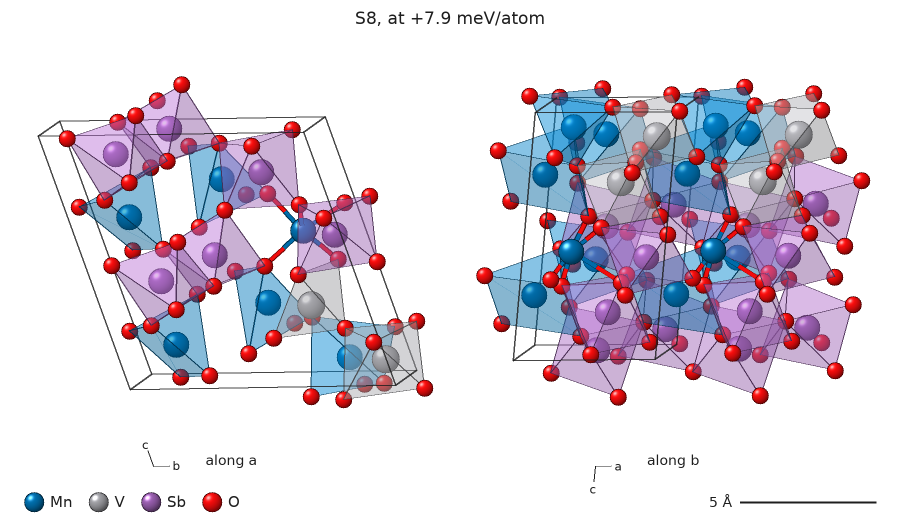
S8, at +7.9 meV/atom, seen along a (left) and along b (right), with its conventional cell outlined. Polyhedra are drawn round Mn, V and Sb where four to nine neighbours enclose it.

S9, with 40 atoms in the cell that was calculated:
P1; a 5.209, b 9.693, c 9.810, α 108.1, β 93.8, γ 97.6
Mn 0.867 0.961 0.090
Mn 0.064 0.514 0.760
Mn 0.151 0.891 0.832
Mn 0.427 0.166 0.141
Mn 0.060 0.530 0.271
Mn 0.435 0.158 0.638
V 0.587 0.722 0.797
V 0.324 0.815 0.089
Sb 0.518 0.444 0.988
Sb 0.970 0.243 0.415
Sb 0.902 0.952 0.584
Sb 0.532 0.438 0.487
Sb 0.965 0.249 0.919
Sb 0.598 0.732 0.320
O 0.240 0.974 0.188
O 0.817 0.847 0.723
O 0.783 0.124 0.230
O 0.287 0.289 0.324
O 0.297 0.694 0.706
O 0.416 0.607 0.927
O 0.834 0.414 0.375
O 0.650 0.266 0.021
O 0.976 0.790 0.950
O 0.064 0.090 0.987
O 0.488 0.899 0.947
O 0.937 0.767 0.429
O 0.719 0.557 0.670
O 0.238 0.987 0.696
O 0.670 0.836 0.176
O 0.790 0.124 0.731
O 0.276 0.302 0.821
O 0.207 0.391 0.083
O 0.427 0.591 0.413
O 0.213 0.392 0.578
O 0.666 0.265 0.525
O 0.260 0.697 0.209
O 0.075 0.091 0.489
O 0.563 0.918 0.474
O 0.828 0.422 0.881
O 0.708 0.562 0.173
Mn has 5 or 6 O at 1.86–2.26 Å (uncounted ones from 2.24); V has 5 O at 1.65–2.14 Å, not counting any longer bonds; Sb has 6 O at 1.93–2.04 Å.
Volume 11.60 Å³/atom. Energy +8.3 meV/atom.
By those neighbours, the Mn polyhedra share corners and edges with one another and form isolated groups and chains; the V polyhedra share corners with one another and form isolated groups; the Sb polyhedra share corners and edges with one another and form a three-dimensional network. All the bonds between cations and anions together form a three-dimensional network.

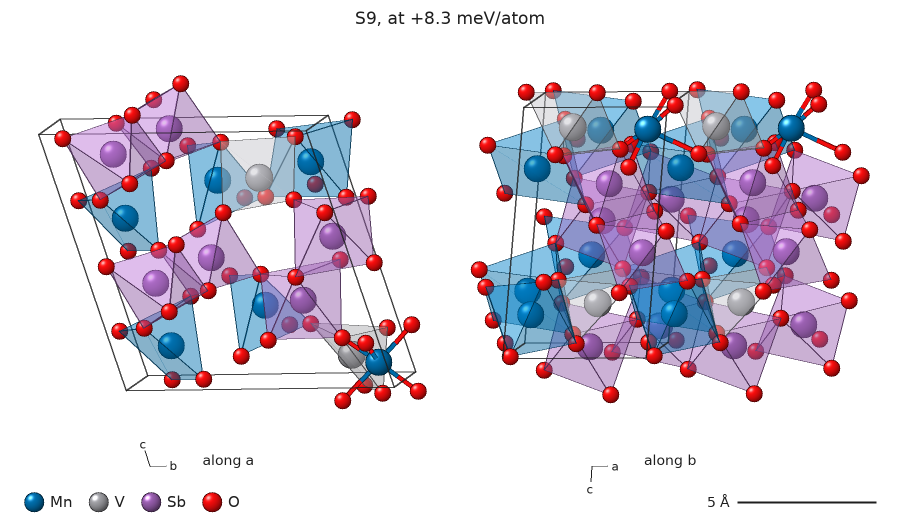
S9, at +8.3 meV/atom, seen along a (left) and along b (right), with its conventional cell outlined. Polyhedra are drawn round Mn, V and Sb where four to nine neighbours enclose it.

S10, with 20 atoms in the cell that was calculated:
P1; a 4.793, b 5.225, c 10.189, α 75.4, β 86.0, γ 86.2
Mn 0.014 0.687 0.302
Mn 0.592 0.883 0.042
Mn 0.967 0.992 0.674
V 0.557 0.500 0.862
Sb 0.482 0.549 0.570
Sb 0.018 0.281 0.123
Sb 0.498 0.133 0.400
O 0.698 0.335 0.720
O 0.274 0.646 0.722
O 0.277 0.812 0.430
O 0.218 0.958 0.123
O 0.717 0.868 0.540
O 0.783 0.243 0.972
O 0.756 0.046 0.259
O 0.246 0.345 0.271
O 0.290 0.496 0.984
O 0.263 0.248 0.553
O 0.807 0.581 0.148
O 0.716 0.420 0.431
O 0.719 0.777 0.852
Mn has 4 to 6 O at 1.95–2.27 Å; V has 5 O at 1.66–2.01 Å, not counting any longer bonds; Sb has 6 O at 1.87–2.05 Å.
Volume 12.30 Å³/atom. Energy +8.3 meV/atom.
By those neighbours, the Mn polyhedra share corners with one another and form chains; no two V share an anion; the Sb polyhedra share corners and edges with one another and form sheets. All the bonds between cations and anions together form a three-dimensional network.

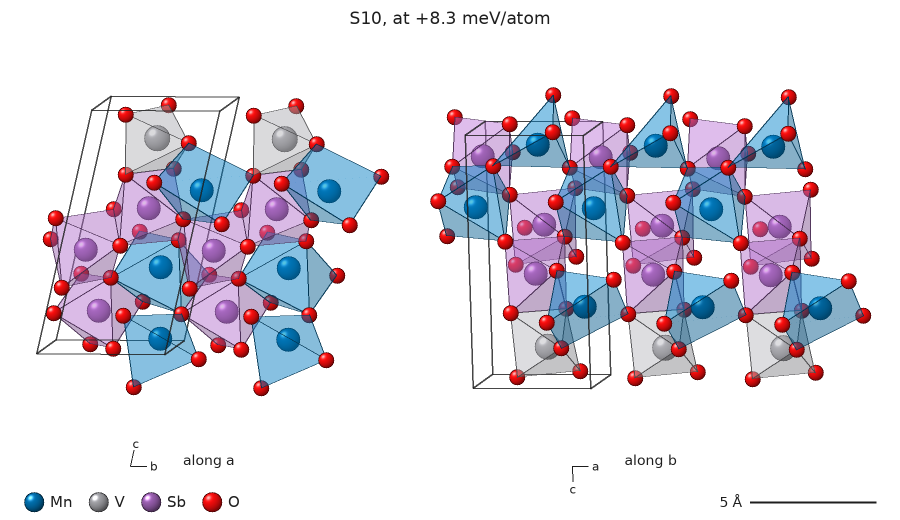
S10, at +8.3 meV/atom, seen along a (left) and along b (right), with its conventional cell outlined. Polyhedra are drawn round Mn, V and Sb.

S11, with 60 atoms in the cell that was calculated:
P1; a 7.437, b 9.750, c 10.777, α 69.4, β 72.4, γ 83.4
Mn 0.136 0.027 0.014
Mn 0.813 0.460 0.863
Mn 0.164 0.816 0.564
Mn 0.480 0.473 0.526
Mn 0.139 0.260 0.753
Mn 0.834 0.815 0.223
Mn 0.144 0.464 0.197
Mn 0.803 0.263 0.420
Mn 0.490 0.821 0.902
V 0.450 0.249 0.080
V 0.516 0.200 0.818
V 0.192 0.203 0.488
Sb 0.325 0.547 0.831
Sb 0.982 0.738 0.930
Sb 0.822 0.032 0.687
Sb 0.995 0.545 0.499
Sb 0.656 0.741 0.596
Sb 0.479 0.025 0.351
Sb 0.658 0.543 0.167
Sb 0.318 0.741 0.257
Sb 0.849 0.190 0.160
O 0.642 0.013 0.863
O 0.336 0.146 0.040
O 0.978 0.857 0.742
O 0.384 0.688 0.636
O 0.623 0.291 0.889
O 0.350 0.385 0.753
O 0.598 0.594 0.788
O 0.261 0.721 0.894
O 0.991 0.223 0.968
O 0.639 0.897 0.674
O 0.295 0.103 0.829
O 0.049 0.567 0.858
O 0.321 0.429 0.018
O 0.307 0.009 0.528
O 0.025 0.147 0.685
O 0.646 0.856 0.409
O 0.047 0.687 0.304
O 0.322 0.293 0.534
O 0.030 0.385 0.423
O 0.264 0.600 0.454
O 0.931 0.721 0.562
O 0.664 0.219 0.633
O 0.304 0.894 0.339
O 0.955 0.098 0.491
O 0.719 0.566 0.528
O 0.992 0.425 0.685
O 0.982 0.003 0.193
O 0.676 0.141 0.352
O 0.312 0.863 0.076
O 0.711 0.680 0.971
O 0.973 0.293 0.230
O 0.688 0.376 0.092
O 0.928 0.592 0.123
O 0.594 0.718 0.231
O 0.335 0.211 0.285
O 0.953 0.891 0.004
O 0.628 0.087 0.152
O 0.384 0.562 0.195
O 0.655 0.425 0.354
Mn has 5 or 6 O at 1.87–2.27 Å; V has 5 or 6 O at 1.63–2.13 Å, not counting any longer bonds; Sb has 6 O at 1.89–2.08 Å.
Volume 11.62 Å³/atom. Energy +8.7 meV/atom.
By those neighbours, the Mn polyhedra share corners and edges with one another and form isolated groups; the V polyhedra share corners with one another and form isolated groups; the Sb polyhedra share corners and edges with one another and form a three-dimensional network. All the bonds between cations and anions together form a three-dimensional network.

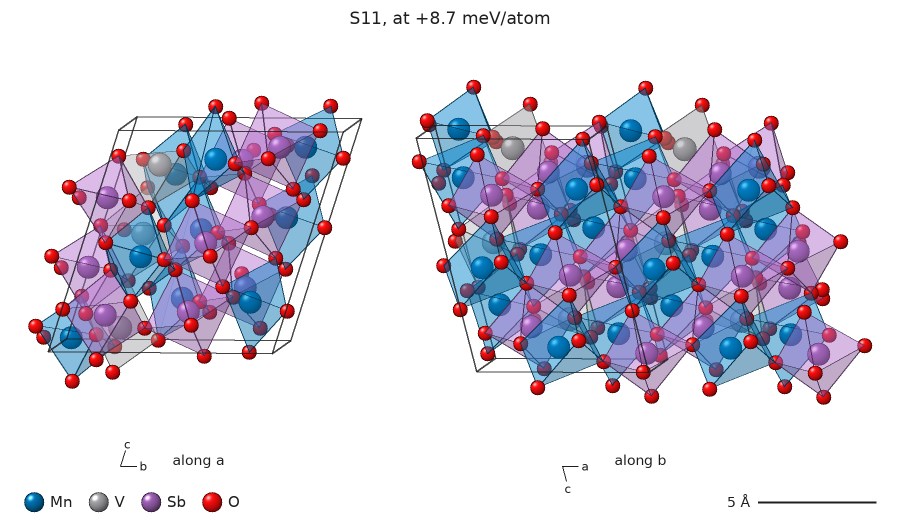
S11, at +8.7 meV/atom, seen along a (left) and along b (right), with its conventional cell outlined. Polyhedra are drawn round Mn, V and Sb.

S12, with 40 atoms in the cell that was calculated:
P1; a 6.965, b 7.388, c 9.419, α 105.2, β 91.5, γ 92.1
Mn 0.077 0.776 0.693
Mn 0.337 0.399 0.334
Mn 0.322 0.617 0.899
Mn 0.574 0.272 0.699
Mn 0.842 0.897 0.344
Mn 0.851 0.109 0.900
V 0.754 0.722 0.963
V 0.266 0.218 0.960
Sb 0.051 0.574 0.129
Sb 0.082 0.233 0.615
Sb 0.835 0.432 0.426
Sb 0.567 0.089 0.130
Sb 0.578 0.740 0.614
Sb 0.337 0.931 0.414
O 0.044 0.471 0.303
O 0.795 0.671 0.150
O 0.026 0.487 0.598
O 0.026 0.678 0.951
O 0.896 0.180 0.439
O 0.996 0.319 0.007
O 0.862 0.194 0.728
O 0.278 0.319 0.775
O 0.308 0.498 0.081
O 0.800 0.711 0.478
O 0.653 0.522 0.868
O 0.623 0.463 0.568
O 0.136 0.829 0.263
O 0.554 0.972 0.297
O 0.306 0.163 0.150
O 0.530 0.991 0.588
O 0.542 0.174 0.946
O 0.405 0.681 0.429
O 0.523 0.821 0.012
O 0.361 0.715 0.724
O 0.776 0.831 0.784
O 0.826 0.015 0.072
O 0.293 0.207 0.468
O 0.145 0.019 0.868
O 0.124 0.958 0.559
O 0.641 0.339 0.269
Mn has 5 O at 1.86–2.29 Å (uncounted ones from 2.25); V has 6 O at 1.64–2.17 Å; Sb has 6 O at 1.88–2.03 Å.
Volume 11.68 Å³/atom. Energy +8.9 meV/atom.
By those neighbours, the Mn polyhedra share corners and edges with one another and form isolated groups and chains; no two V share an anion; the Sb polyhedra share corners and edges with one another and form sheets. All the bonds between cations and anions together form a three-dimensional network.

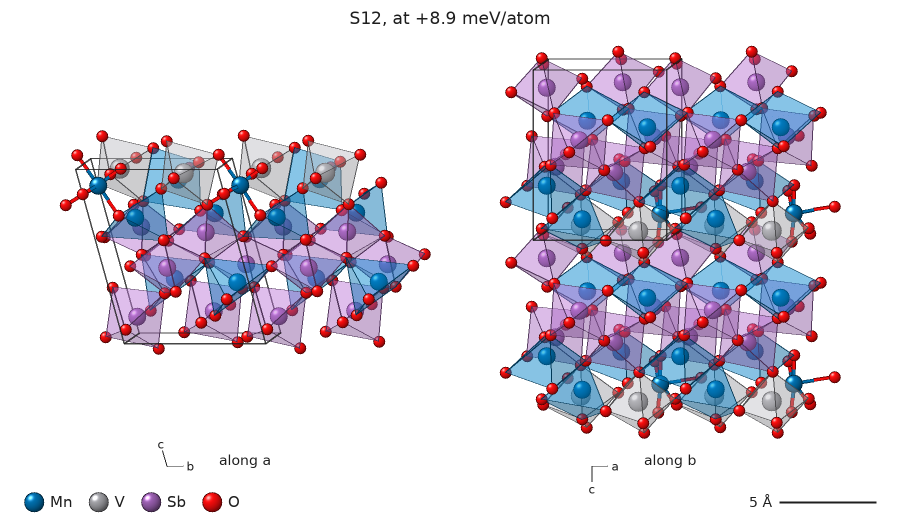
S12, at +8.9 meV/atom, seen along a (left) and along b (right), with its conventional cell outlined. Polyhedra are drawn round Mn, V and Sb where four to nine neighbours enclose it.

S13, with 40 atoms in the cell that was calculated:
P1; a 5.243, b 9.701, c 9.932, α 108.8, β 93.9, γ 97.8
Mn 0.038 0.532 0.261
Mn 0.154 0.918 0.855
Mn 0.425 0.163 0.142
Mn 0.049 0.534 0.772
Mn 0.265 0.784 0.546
Mn 0.409 0.171 0.637
V 0.889 0.960 0.133
V 0.573 0.739 0.309
Sb 0.517 0.450 0.992
Sb 0.957 0.261 0.423
Sb 0.861 0.969 0.590
Sb 0.515 0.451 0.494
Sb 0.959 0.258 0.922
Sb 0.590 0.750 0.836
O 0.189 0.994 0.202
O 0.733 0.859 0.216
O 0.780 0.139 0.236
O 0.276 0.298 0.331
O 0.273 0.714 0.238
O 0.406 0.602 0.426
O 0.202 0.402 0.086
O 0.654 0.276 0.029
O 0.908 0.780 0.449
O 0.071 0.097 0.983
O 0.528 0.927 0.481
O 0.825 0.435 0.389
O 0.697 0.573 0.174
O 0.206 0.996 0.688
O 0.690 0.579 0.685
O 0.765 0.140 0.737
O 0.271 0.305 0.828
O 0.245 0.733 0.736
O 0.487 0.932 0.966
O 0.199 0.409 0.588
O 0.653 0.285 0.534
O 0.914 0.798 0.959
O 0.041 0.107 0.496
O 0.786 0.867 0.735
O 0.825 0.431 0.886
O 0.413 0.605 0.920
Mn has 5 or 6 O at 1.92–2.44 Å; V has 4 or 6 O at 1.62–2.17 Å, not counting any longer bonds; Sb has 6 O at 1.91–2.04 Å.
Volume 11.76 Å³/atom. Energy +9.1 meV/atom.
By those neighbours, the Mn polyhedra share corners and edges with one another and form isolated groups; the V polyhedra share corners with one another and form isolated groups; the Sb polyhedra share corners and edges with one another and form sheets. All the bonds between cations and anions together form a three-dimensional network.

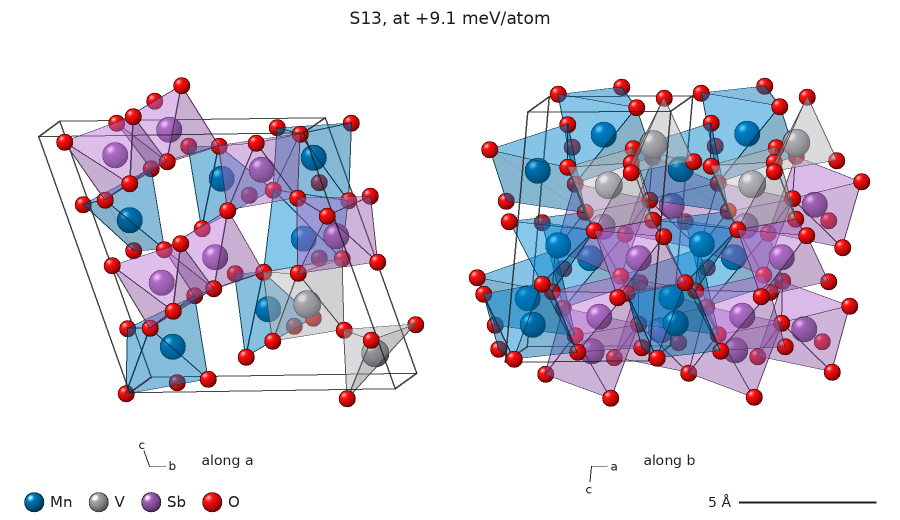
S13, at +9.1 meV/atom, seen along a (left) and along b (right), with its conventional cell outlined. Polyhedra are drawn round Mn, V and Sb.

S14, with 60 atoms in the cell that was calculated:
P1; a 4.940, b 11.560, c 12.729, α 79.6, β 83.7, γ 78.0
Mn 0.162 0.538 0.127
Mn 0.276 0.534 0.800
Mn 0.056 0.835 0.051
Mn 0.161 0.892 0.797
Mn 0.275 0.871 0.463
Mn 0.054 0.170 0.718
Mn 0.181 0.211 0.462
Mn 0.270 0.207 0.127
Mn 0.691 0.341 0.250
V 0.523 0.982 0.967
V 0.524 0.314 0.632
V 0.066 0.491 0.382
Sb 0.528 0.643 0.308
Sb 0.375 0.237 0.878
Sb 0.694 0.682 0.924
Sb 0.734 0.405 0.005
Sb 0.375 0.572 0.552
Sb 0.698 0.016 0.588
Sb 0.744 0.742 0.672
Sb 0.388 0.907 0.212
Sb 0.753 0.077 0.334
O 0.494 0.385 0.898
O 0.537 0.135 0.002
O 0.486 0.569 0.013
O 0.326 0.745 0.190
O 0.932 0.522 0.907
O 0.690 0.225 0.768
O 0.942 0.696 0.026
O 0.398 0.825 0.944
O 0.186 0.306 0.747
O 0.473 0.345 0.117
O 0.910 0.597 0.259
O 0.908 0.417 0.134
O 0.036 0.272 0.979
O 0.490 0.720 0.572
O 0.539 0.467 0.671
O 0.497 0.902 0.683
O 0.297 0.078 0.855
O 0.937 0.855 0.572
O 0.705 0.559 0.446
O 0.951 0.032 0.687
O 0.401 0.158 0.608
O 0.199 0.650 0.419
O 0.506 0.671 0.793
O 0.844 0.942 0.911
O 0.928 0.755 0.801
O 0.038 0.606 0.651
O 0.493 0.054 0.237
O 0.561 0.804 0.336
O 0.512 0.233 0.352
O 0.285 0.423 0.518
O 0.939 0.190 0.235
O 0.702 0.894 0.107
O 0.990 0.364 0.361
O 0.420 0.494 0.282
O 0.194 0.970 0.083
O 0.514 0.004 0.458
O 0.838 0.277 0.571
O 0.943 0.081 0.465
O 0.050 0.937 0.315
Mn has 5 or 6 O at 1.86–2.45 Å (uncounted ones from 2.29); V has 5 or 6 O at 1.65–2.11 Å, not counting any longer bonds; Sb has 6 O at 1.91–2.04 Å.
Volume 11.63 Å³/atom. Energy +9.2 meV/atom.
By those neighbours, the Mn polyhedra share corners and edges with one another and form isolated groups and sheets; the V polyhedra share corners with one another and form isolated groups; the Sb polyhedra share corners and edges with one another and form chains. All the bonds between cations and anions together form a three-dimensional network.

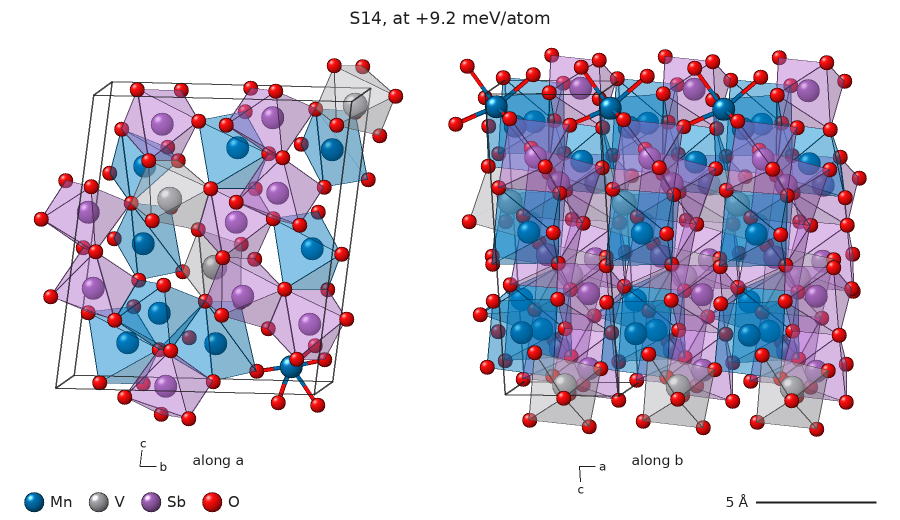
S14, at +9.2 meV/atom, seen along a (left) and along b (right), with its conventional cell outlined. Polyhedra are drawn round Mn, V and Sb where four to nine neighbours enclose it.

S15, with 40 atoms in the cell that was calculated:
P1; a 5.229, b 9.785, c 9.865, α 108.0, β 94.4, γ 98.3
Mn 0.037 0.547 0.278
Mn 0.188 0.933 0.881
Mn 0.411 0.182 0.161
Mn 0.041 0.538 0.777
Mn 0.324 0.803 0.576
Mn 0.405 0.187 0.656
V 0.875 0.973 0.117
V 0.565 0.745 0.292
Sb 0.497 0.451 0.998
Sb 0.937 0.263 0.429
Sb 0.873 0.967 0.590
Sb 0.500 0.455 0.496
Sb 0.935 0.261 0.928
Sb 0.591 0.742 0.834
O 0.180 0.999 0.186
O 0.730 0.854 0.218
O 0.751 0.136 0.249
O 0.252 0.307 0.335
O 0.268 0.717 0.217
O 0.400 0.609 0.427
O 0.179 0.413 0.091
O 0.625 0.278 0.033
O 0.984 0.789 0.469
O 0.043 0.113 0.999
O 0.535 0.907 0.468
O 0.805 0.433 0.389
O 0.682 0.574 0.183
O 0.206 0.003 0.705
O 0.666 0.849 0.691
O 0.757 0.134 0.737
O 0.248 0.310 0.834
O 0.244 0.720 0.728
O 0.407 0.605 0.923
O 0.187 0.409 0.592
O 0.634 0.287 0.539
O 0.927 0.788 0.944
O 0.039 0.110 0.502
O 0.542 0.926 0.975
O 0.796 0.427 0.885
O 0.688 0.576 0.684
Mn has 5 or 6 O at 1.95–2.28 Å; V has 4 or 6 O at 1.61–2.19 Å (uncounted ones from 2.29); Sb has 6 O at 1.91–2.03 Å.
Volume 11.77 Å³/atom. Energy +9.4 meV/atom.
By those neighbours, the Mn polyhedra share corners and edges with one another and form isolated groups; the V polyhedra share corners with one another and form isolated groups; the Sb polyhedra share corners and edges with one another and form sheets. All the bonds between cations and anions together form a three-dimensional network.

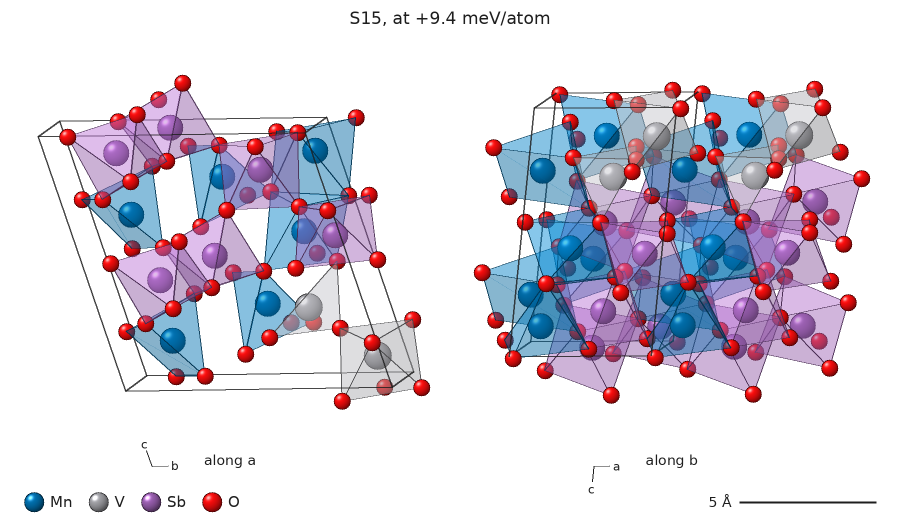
S15, at +9.4 meV/atom, seen along a (left) and along b (right), with its conventional cell outlined. Polyhedra are drawn round Mn, V and Sb.

S16, with 60 atoms in the cell that was calculated:
P1; a 7.413, b 9.695, c 10.822, α 69.5, β 72.9, γ 83.6
Mn 0.815 0.463 0.857
Mn 0.505 0.199 0.822
Mn 0.164 0.824 0.555
Mn 0.484 0.460 0.527
Mn 0.136 0.256 0.749
Mn 0.818 0.820 0.242
Mn 0.474 0.025 0.353
Mn 0.139 0.468 0.202
Mn 0.497 0.824 0.895
V 0.197 0.196 0.485
V 0.799 0.250 0.413
V 0.858 0.194 0.159
Sb 0.144 0.025 0.023
Sb 0.325 0.547 0.829
Sb 0.986 0.740 0.928
Sb 0.471 0.256 0.087
Sb 0.820 0.035 0.681
Sb 0.991 0.539 0.499
Sb 0.653 0.740 0.594
Sb 0.658 0.549 0.166
Sb 0.314 0.738 0.265
O 0.647 0.020 0.857
O 0.334 0.138 0.037
O 0.980 0.860 0.744
O 0.379 0.686 0.638
O 0.630 0.295 0.898
O 0.349 0.377 0.760
O 0.595 0.598 0.789
O 0.262 0.722 0.894
O 0.991 0.212 0.974
O 0.640 0.894 0.676
O 0.287 0.089 0.828
O 0.049 0.564 0.861
O 0.317 0.430 0.021
O 0.315 0.011 0.520
O 0.025 0.147 0.680
O 0.646 0.861 0.415
O 0.042 0.680 0.305
O 0.319 0.289 0.537
O 0.021 0.378 0.421
O 0.263 0.587 0.455
O 0.929 0.714 0.566
O 0.676 0.218 0.604
O 0.287 0.890 0.340
O 0.968 0.087 0.488
O 0.714 0.560 0.532
O 0.990 0.421 0.685
O 0.975 0.006 0.202
O 0.684 0.150 0.362
O 0.308 0.854 0.076
O 0.713 0.689 0.971
O 0.972 0.291 0.219
O 0.682 0.381 0.092
O 0.931 0.595 0.118
O 0.593 0.724 0.228
O 0.334 0.224 0.281
O 0.965 0.895 0.009
O 0.633 0.094 0.163
O 0.383 0.566 0.193
O 0.663 0.432 0.348
Mn has 5 or 6 O at 1.81–2.32 Å (uncounted ones from 2.26); V has 5 or 6 O at 1.66–2.15 Å (uncounted ones from 2.21); Sb has 6 O at 1.88–2.11 Å; V–V contacts of 2.87 Å.
Volume 11.61 Å³/atom. Energy +9.4 meV/atom.
By those neighbours, the Mn polyhedra share corners and edges with one another and form isolated groups and chains; the V polyhedra share corners and edges with one another and form isolated groups; the Sb polyhedra share corners and edges with one another and form a three-dimensional network. All the bonds between cations and anions together form a three-dimensional network.

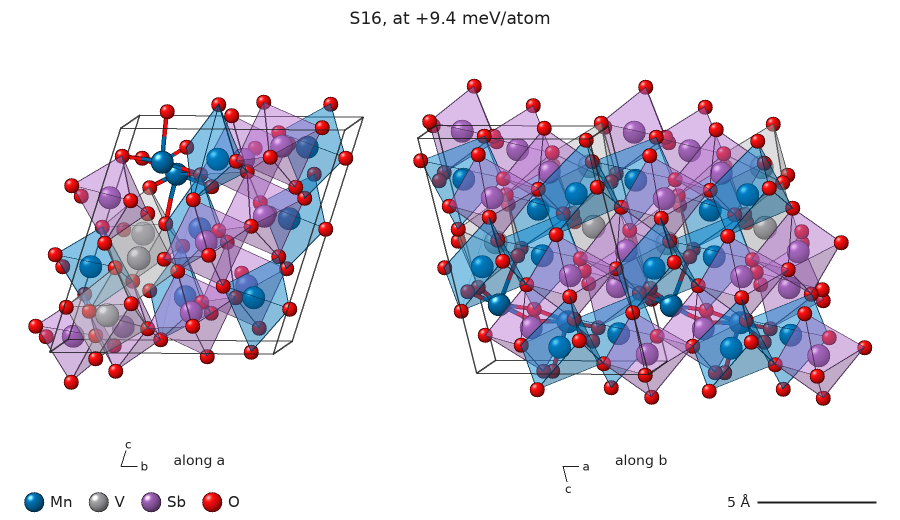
S16, at +9.4 meV/atom, seen along a (left) and along b (right), with its conventional cell outlined. Polyhedra are drawn round Mn, V and Sb where four to nine neighbours enclose it.

S17, with 60 atoms in the cell that was calculated:
P1; a 4.938, b 9.466, c 15.538, α 79.3, β 85.6, γ 77.2
Mn 0.004 0.534 0.986
Mn 0.909 0.736 0.798
Mn 0.127 0.181 0.868
Mn 0.016 0.520 0.648
Mn 0.913 0.731 0.465
Mn 0.115 0.197 0.536
Mn 0.002 0.524 0.321
Mn 0.894 0.737 0.132
Mn 0.116 0.182 0.200
V 0.372 0.797 0.902
V 0.555 0.448 0.494
V 0.356 0.794 0.239
Sb 0.240 0.970 0.714
Sb 0.546 0.455 0.832
Sb 0.601 0.263 0.684
Sb 0.206 0.974 0.378
Sb 0.578 0.262 0.357
Sb 0.368 0.803 0.562
Sb 0.221 0.963 0.047
Sb 0.531 0.454 0.167
Sb 0.588 0.258 0.021
O 0.388 0.986 0.931
O 0.553 0.849 0.780
O 0.349 0.139 0.748
O 0.354 0.312 0.915
O 0.692 0.702 0.928
O 0.250 0.617 0.867
O 0.775 0.402 0.939
O 0.788 0.277 0.791
O 0.173 0.785 0.677
O 0.886 0.103 0.990
O 0.045 0.903 0.822
O 0.350 0.435 0.731
O 0.800 0.571 0.770
O 0.411 0.991 0.596
O 0.540 0.851 0.441
O 0.321 0.141 0.413
O 0.355 0.317 0.584
O 0.748 0.704 0.580
O 0.258 0.626 0.532
O 0.792 0.394 0.602
O 0.770 0.269 0.459
O 0.113 0.789 0.352
O 0.901 0.100 0.658
O 0.037 0.924 0.495
O 0.328 0.430 0.401
O 0.768 0.556 0.439
O 0.370 0.986 0.262
O 0.531 0.845 0.118
O 0.332 0.137 0.079
O 0.343 0.312 0.249
O 0.671 0.699 0.267
O 0.233 0.616 0.202
O 0.765 0.402 0.272
O 0.775 0.277 0.124
O 0.141 0.783 0.010
O 0.871 0.106 0.321
O 0.023 0.903 0.157
O 0.336 0.432 0.065
O 0.786 0.570 0.106
Mn has 5 or 6 O at 1.86–2.29 Å (uncounted ones from 2.24); V has 6 O at 1.66–2.12 Å; Sb has 6 O at 1.91–2.04 Å.
Volume 11.59 Å³/atom. Energy +9.5 meV/atom.
By those neighbours, the Mn polyhedra share corners and edges with one another and form isolated groups and chains; no two V share an anion; the Sb polyhedra share corners and edges with one another and form sheets. All the bonds between cations and anions together form a three-dimensional network.

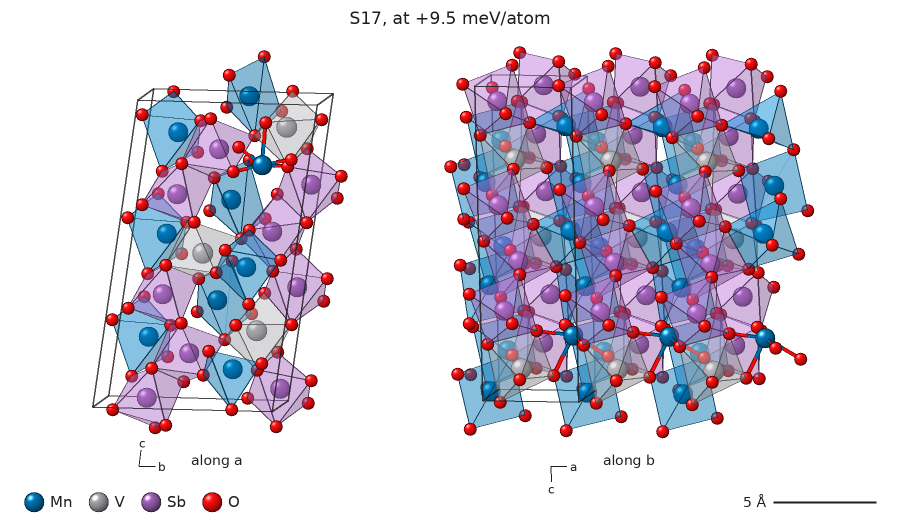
S17, at +9.5 meV/atom, seen along a (left) and along b (right), with its conventional cell outlined. Polyhedra are drawn round Mn, V and Sb where four to nine neighbours enclose it.

S18, with 40 atoms in the cell that was calculated:
P1; a 5.210, b 9.733, c 9.960, α 110.2, β 93.5, γ 96.5
Mn 0.867 0.957 0.092
Mn 0.062 0.536 0.783
Mn 0.187 0.916 0.842
Mn 0.420 0.173 0.146
Mn 0.041 0.540 0.281
Mn 0.424 0.170 0.640
V 0.623 0.750 0.800
V 0.330 0.809 0.097
Sb 0.504 0.452 0.998
Sb 0.954 0.255 0.418
Sb 0.896 0.972 0.583
Sb 0.510 0.450 0.496
Sb 0.958 0.260 0.924
Sb 0.572 0.739 0.335
O 0.213 0.977 0.176
O 0.770 0.860 0.720
O 0.775 0.131 0.233
O 0.272 0.301 0.330
O 0.310 0.714 0.731
O 0.395 0.617 0.947
O 0.193 0.404 0.092
O 0.640 0.273 0.024
O 0.956 0.784 0.943
O 0.074 0.105 0.983
O 0.531 0.903 0.972
O 0.814 0.428 0.386
O 0.708 0.571 0.683
O 0.222 0.999 0.687
O 0.650 0.840 0.196
O 0.776 0.138 0.736
O 0.265 0.315 0.828
O 0.236 0.709 0.224
O 0.404 0.605 0.429
O 0.194 0.409 0.587
O 0.650 0.279 0.530
O 0.913 0.772 0.441
O 0.062 0.104 0.489
O 0.553 0.936 0.482
O 0.816 0.435 0.893
O 0.684 0.566 0.187
Mn has 5 or 6 O at 1.90–2.53 Å (uncounted ones from 2.30); V has 5 O at 1.68–2.10 Å, not counting any longer bonds; Sb has 6 O at 1.88–2.11 Å.
Volume 11.71 Å³/atom. Energy +9.6 meV/atom.
By those neighbours, the Mn polyhedra share corners and edges with one another and form isolated groups and chains; the V polyhedra share corners with one another and form isolated groups; the Sb polyhedra share corners and edges with one another and form a three-dimensional network. All the bonds between cations and anions together form a three-dimensional network.

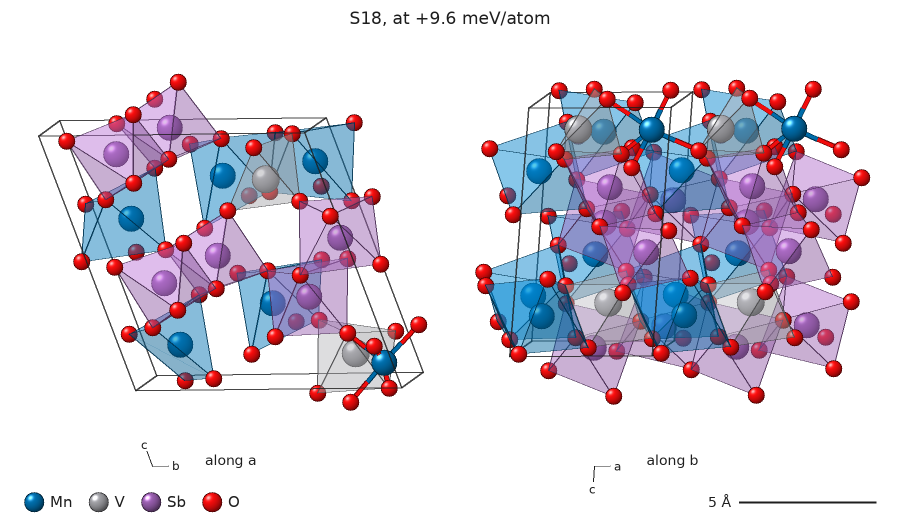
S18, at +9.6 meV/atom, seen along a (left) and along b (right), with its conventional cell outlined. Polyhedra are drawn round Mn, V and Sb where four to nine neighbours enclose it.

S28, with 40 atoms in the cell that was calculated:
P1; a 4.668, b 10.262, c 10.268, α 104.1, β 91.5, γ 91.2
Mn 0.153 0.684 0.903
Mn 0.630 0.628 0.639
Mn 0.199 0.513 0.282
Mn 0.146 0.190 0.902
Mn 0.613 0.109 0.647
Mn 0.173 0.043 0.291
V 0.599 0.287 0.465
V 0.209 0.783 0.453
Sb 0.146 0.393 0.725
Sb 0.673 0.255 0.175
Sb 0.664 0.466 0.003
Sb 0.136 0.895 0.740
Sb 0.662 0.758 0.192
Sb 0.650 0.960 0.009
O 0.437 0.088 0.148
O 0.894 0.410 0.150
O 0.454 0.361 0.321
O 0.919 0.780 0.590
O 0.409 0.431 0.592
O 0.903 0.850 0.885
O 0.396 0.510 0.876
O 0.887 0.217 0.326
O 0.394 0.647 0.456
O 0.895 0.130 0.034
O 0.430 0.309 0.034
O 0.945 0.562 0.752
O 0.360 0.745 0.772
O 0.452 0.584 0.152
O 0.873 0.916 0.164
O 0.407 0.863 0.322
O 0.881 0.277 0.598
O 0.362 0.929 0.593
O 0.909 0.354 0.877
O 0.401 0.013 0.878
O 0.926 0.707 0.316
O 0.406 0.149 0.464
O 0.889 0.638 0.033
O 0.422 0.805 0.040
O 0.931 0.061 0.763
O 0.346 0.241 0.764
Mn has 5 or 6 O at 1.89–2.35 Å; V has 5 O at 1.66–2.00 Å, not counting any longer bonds; Sb has 6 O at 1.92–2.11 Å.
Volume 11.92 Å³/atom. Energy +10.9 meV/atom.
By those neighbours, the Mn polyhedra share corners with one another and form chains; no two V share an anion; the Sb polyhedra share corners and edges with one another and form sheets. All the bonds between cations and anions together form a three-dimensional network.

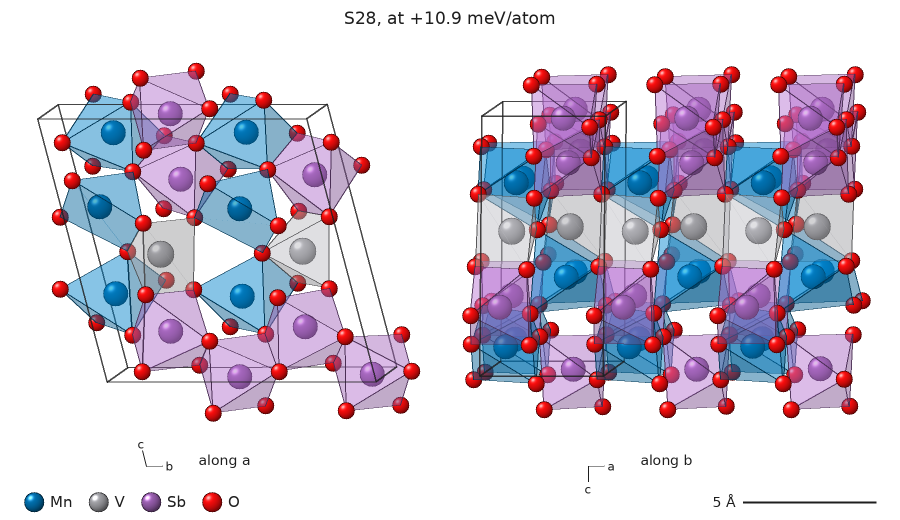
S28, at +10.9 meV/atom, seen along a (left) and along b (right), with its conventional cell outlined. Polyhedra are drawn round Mn, V and Sb.

S119, with 20 atoms in the cell that was calculated:
P1; a 6.493, b 6.786, c 6.819, α 108.0, β 107.5, γ 105.6
Mn 0.405 0.901 0.247
Mn 0.766 0.593 0.081
Mn 0.923 0.265 0.417
V 0.104 0.928 0.642
Sb 0.545 0.506 0.448
Sb 0.654 0.922 0.865
Sb 0.101 0.337 0.008
O 0.994 0.999 0.916
O 0.876 0.645 0.471
O 0.766 0.251 0.971
O 0.601 0.241 0.416
O 0.195 0.380 0.332
O 0.091 0.624 0.049
O 0.563 0.824 0.533
O 0.195 0.956 0.453
O 0.716 0.920 0.162
O 0.593 0.596 0.765
O 0.079 0.214 0.698
O 0.337 0.909 0.835
O 0.450 0.455 0.125
Mn has 4 to 6 O at 2.05–2.42 Å; V has 5 O at 1.62–2.16 Å, not counting any longer bonds; Sb has 6 O at 1.89–2.04 Å.
Volume 12.50 Å³/atom. Energy +15.9 meV/atom.
By those neighbours, the Mn polyhedra share corners and edges with one another and form chains; no two V share an anion; the Sb polyhedra share edges with one another and form chains. All the bonds between cations and anions together form a three-dimensional network.

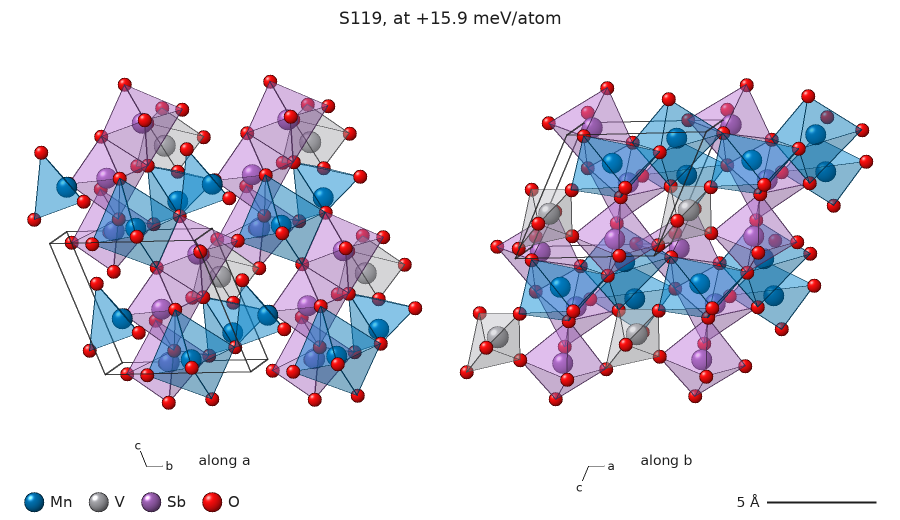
S119, at +15.9 meV/atom, seen along a (left) and along b (right), with its conventional cell outlined. Polyhedra are drawn round Mn, V and Sb.

The lowest state's formation energy from the elements is -1.877 eV per atom. It lies at +67.4 meV/atom against the lowest mixture of the competing phases that were tried. At 0 K in this potential, Mn3VSb3O13 is unstable against decomposition into Mn3V2O8 and MnSb2O6. In this potential, at 100, 200, 300, 450, 600, 750 and 900 K Mn3VSb3O13 is unstable, and would split into Mn3V2O8 and MnSb2O6.
